# Inelastic neutron scattering: CsNa5O3, polymorph S18

The nominal charges in CsNa5O3 are Cs +1, Na +1 and O -2.

The phonons here are calculated in the learned interatomic potential that was used for the structure search.

A neutron that creates a phonon loses that phonon's energy, so the scattering at each momentum transfer Q maps the spectrum. For one mode of angular frequency ω and eigenvector e, the strength is |Σ b·exp(−Q·U·Q/2)·(Q·e)/√m|²·(n + 1)·ħ/(2ω). Σ runs over the primitive cell's N atoms, b is the natural element's coherent scattering length in pymatgen's table, U the atom's mean square displacement, m its mass and n the mode's occupation. The dynamical matrix is taken at Q with the atoms' positions in its phases, so e already holds the phase factor through which the atoms interfere. S(Q, E) is the sum of the strengths in an energy bin, averaged over the directions of Q, and divided by N and by the bin's width. Modes under 0.1 THz are left out.

## Polymorph S18

The phonons are the learned potential's, from a supercell of 2052 atoms. In each of 40 shells of Q, 0.25 1/Å thick, 100 vectors were drawn at random. The table gives S(Q, E) in thousandths of fm² per meV and atom, averaged over ranges of Q in 1/Å. Empty rows are skipped. Below the optical modes the scattering comes from few of the vectors, and is the least sure. Warming fills the low modes, but its thermal factor also weakens every one-phonon line, so the warm spectrum can lie under the cold one at high energies.

| Energy (meV) | 20 K, Q 0 to 2 | 20 K, Q 2 to 4 | 20 K, Q 4 to 6 | 20 K, Q 6 to 8 | 20 K, Q 8 to 10 | 300 K, Q 2 to 10 |
| --- | --- | --- | --- | --- | --- | --- |
| 0.0 to 1.5 | 0.1 | 0.3 | 3.7 | 0.4 | 3.8 | 15.3 |
| 1.5 to 3.0 | 0.2 | 9.1 | 9.8 | 15.5 | 59.4 | 120.9 |
| 3.0 to 4.5 | 1.7 | 14.9 | 40.5 | 52.6 | 108.0 | 156.3 |
| 4.5 to 6.0 | 1.2 | 14.8 | 34.6 | 54.9 | 99.1 | 122.8 |
| 6.0 to 7.5 | 1.5 | 18.8 | 40.7 | 69.4 | 106.3 | 120.1 |
| 7.5 to 9.0 | 1.7 | 16.7 | 39.5 | 60.4 | 100.8 | 99.3 |
| 9.0 to 10.5 | 1.2 | 13.5 | 33.6 | 56.1 | 88.6 | 83.2 |
| 10.5 to 11.9 | 0.8 | 13.5 | 25.4 | 35.2 | 61.0 | 60.8 |
| 11.9 to 13.4 | 0.5 | 13.9 | 25.0 | 27.8 | 53.9 | 53.1 |
| 13.4 to 14.9 | 0.8 | 17.2 | 46.4 | 71.6 | 103.9 | 93.1 |
| 14.9 to 16.4 | 1.0 | 26.5 | 73.7 | 94.1 | 166.5 | 129.8 |
| 16.4 to 17.9 | 0.9 | 24.1 | 55.6 | 92.0 | 139.4 | 104.2 |
| 17.9 to 19.4 | 0.9 | 18.8 | 45.8 | 73.2 | 103.1 | 77.8 |
| 19.4 to 20.9 | 0.9 | 15.6 | 38.6 | 64.6 | 103.9 | 66.7 |
| 20.9 to 22.4 | 1.0 | 13.2 | 31.1 | 61.4 | 72.0 | 51.8 |
| 22.4 to 23.9 | 1.2 | 11.9 | 31.6 | 50.0 | 81.4 | 48.5 |
| 23.9 to 25.4 | 1.4 | 16.1 | 38.0 | 67.5 | 90.0 | 56.6 |
| 25.4 to 26.9 | 1.3 | 12.3 | 33.1 | 49.3 | 81.5 | 45.0 |
| 26.9 to 28.4 | 2.0 | 19.5 | 48.0 | 86.6 | 119.1 | 67.9 |
| 28.4 to 29.9 | 1.9 | 21.3 | 47.9 | 89.1 | 130.0 | 70.1 |
| 29.9 to 31.4 | 2.7 | 19.5 | 38.0 | 74.5 | 120.7 | 59.2 |
| 31.4 to 32.8 | 4.4 | 28.2 | 58.0 | 108.5 | 165.0 | 83.2 |
| 32.8 to 34.3 | 3.9 | 20.4 | 52.4 | 88.6 | 133.7 | 67.2 |
| 34.3 to 35.8 | 3.4 | 17.3 | 41.6 | 76.5 | 109.5 | 55.9 |
| 35.8 to 37.3 | 7.8 | 27.9 | 85.4 | 156.5 | 215.4 | 114.2 |
| 37.3 to 38.8 | 8.4 | 32.8 | 90.0 | 172.2 | 247.5 | 127.7 |
| 38.8 to 40.3 | 2.1 | 12.5 | 34.5 | 58.6 | 82.8 | 43.6 |
| 40.3 to 41.8 | 1.0 | 6.4 | 17.2 | 26.1 | 39.5 | 20.4 |
| 41.8 to 43.3 | 1.0 | 6.2 | 18.5 | 31.6 | 43.5 | 22.2 |
| 43.3 to 44.8 | 1.5 | 8.8 | 25.5 | 43.1 | 54.5 | 28.5 |
| 44.8 to 46.3 | 0.9 | 5.0 | 15.5 | 26.7 | 34.3 | 17.9 |
| 46.3 to 47.8 | 0.8 | 5.9 | 16.0 | 32.4 | 43.7 | 21.2 |
| 47.8 to 49.3 | 1.0 | 6.9 | 17.2 | 33.6 | 48.0 | 22.7 |
| 49.3 to 50.8 | 1.2 | 5.8 | 18.5 | 33.3 | 40.7 | 21.1 |
| 50.8 to 52.3 | 0.7 | 3.4 | 8.8 | 15.4 | 23.7 | 10.8 |
| 52.3 to 53.7 | 0.3 | 2.3 | 6.6 | 16.6 | 18.1 | 9.1 |
| 53.7 to 55.2 | 0.2 | 1.4 | 2.8 | 7.1 | 10.6 | 4.6 |
| 55.2 to 56.7 | 0.1 | 1.2 | 2.4 | 5.3 | 6.3 | 3.1 |
| 56.7 to 58.2 | 0.0 | 0.1 | 0.1 | 1.9 | 0.8 | 0.6 |

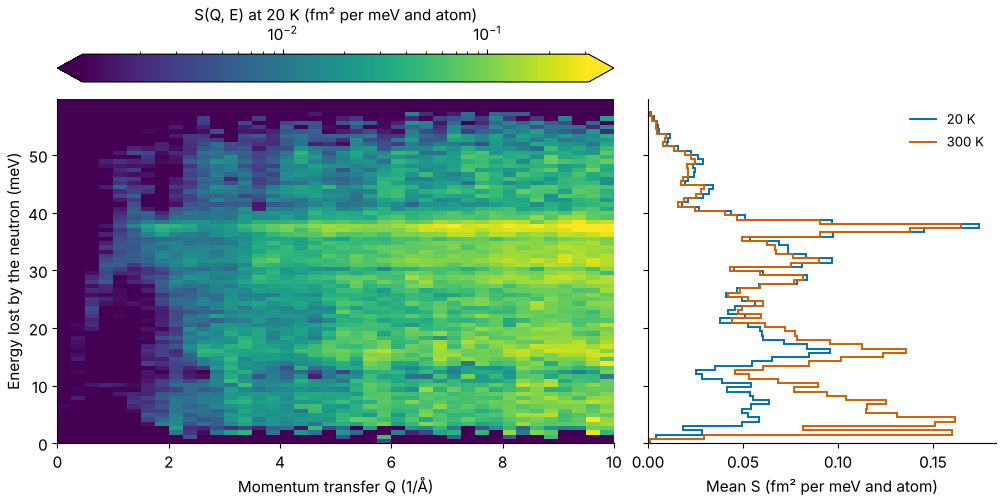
The coherent one-phonon scattering by a powder of S18 at 20 K (left, on a logarithmic scale), and its mean over Q from 2 to 10 1/Å at two temperatures (right). The speckle comes from sampling 100 vectors in each shell of Q.

These are the peaks of the mean spectrum at 20 K. A peak is a bin, 0.75 meV wide, that stands over three combined standard errors above the dip between it and any higher one. The search starts after the first bin that lies wholly above 0.1 THz, and at most the ten highest are listed.

| Energy (meV) | THz | S (fm² per meV and atom) | Standard error of S over ten batches of directions |
| --- | --- | --- | --- |
| 7.1 | 1.71 | 0.0635 | ±0.0034 |
| 16.1 | 3.88 | 0.0958 | ±0.0041 |
| 24.3 | 5.87 | 0.0564 | ±0.0028 |
| 28.7 | 6.95 | 0.0836 | ±0.0026 |
| 31.7 | 7.67 | 0.0967 | ±0.0030 |
| 37.7 | 9.12 | 0.1744 | ±0.0053 |
| 44.4 | 10.74 | 0.0342 | ±0.0014 |
| 48.9 | 11.82 | 0.0291 | ±0.0015 |

## Limits

As a test, six supercells were drawn from the harmonic phonons' own distribution of displacements, with zero-point motion. This is the rms force that the harmonic constants miss in them, as a share of the whole, at the first of 100, 300 and 600 K where it passes 40%. The test's supercell is smaller than the phonons', and has harmonic constants of its own. A large share need not shift an element's mean frequency much.

| T (K) | All atoms of S18 | O | Na | Cs |
| --- | --- | --- | --- | --- |
| 600 | 45% | 45% | 43% | 53% |

The bars cover the sampling alone. Incoherent scattering, absorption, scattering by several phonons and the modes' widths are left out, as is which Q and E an instrument can reach. For these phonons DFT's structure of S18 was relaxed afresh in the learned potential, which changed it by −2.4% in volume and up to 0.85 Å in an atom's place. The phonons are those of the result, which can differ from the search's structure too. In the learned potential S18 doesn't keep DFT's structure (P2_1/m). It falls by 5.2 meV per atom to a more symmetric one (P4/nmm), and its phonons are those of that structure. In S18 45% of the rms force at 600 K isn't harmonic, so its values at that temperature and above are rough. No separate long-range electric term is added to the phonons, so the splitting of longitudinal from transverse optical modes is missing at Γ and rough near it.


Relaxed in the learned potential, S18 has the same structure as S1, with no atom over 0.01 Å from its counterpart. So these values
  are that one structure's, and can't tell those polymorphs apart.